# Isotope shifts of the vibrations: Zn3Ga8Co, polymorph S515

Zn3Ga8Co is treated as an alloy, with no charges.

The modes are from r²SCAN+rVV10, in our DFT code. The log of the vibrations tells of the occupations.

Changing an isotope changes the masses and leaves the force constants alone, so the shifts show which atoms each line belongs to. The dynamical matrix was built again from the force constants that were calculated for the vibrations at Γ, with each of the elements below in turn given another mass, and modes were paired by the overlap of their eigenvectors. A star marks a pair whose squared overlap is under 0.7, where the new mass mixes neighbouring modes and the shift means little. The masses are physical constants.

| Element | Usual mass (amu) | Substituted mass (amu) |
| --- | --- | --- |
| Zn | 65.380 | 67.925 |
| Ga | 69.723 | 70.925 |

| cm⁻¹ | Symmetry | Zn's share (%), and shift with ⁶⁸Zn (cm⁻¹) | Ga's share (%), and shift with ⁷¹Ga (cm⁻¹) |
| --- | --- | --- | --- |
| 24.3 | Ag | 50, -0.23 | 50, -0.10 |
| 31.7 | Bg | 18, -0.11 | 67, -0.18 |
| 55.6 | Ag | 49, -0.53 | 51, -0.24 |
| 57.1 | Bg | 32, -0.35 | 57, -0.28 |
| 58.3 | Ag | 31, -0.35 | 58, -0.29 |
| 70.4 | Bu | 60, -0.81 | 36, -0.22 |
| 78.1 | Bg | 35, -0.54 | 65, -0.43 |
| 78.3 | Ag | 37, -0.56 | 63, -0.42 |
| 78.7 | Bg | 34, -0.53 | 65, -0.44 |
| 84.7 | Ag | 8, -0.13 | 91, -0.66 |
| 85.3 | Bg | 11, -0.17 | 89, -0.64 |
| 85.6 | Au | 0, 0.00 | 100, -0.73 |
| 88.1 | Au | 49, -0.83 | 51, -0.39 |
| 88.4 | Bg | 3, -0.05 | 97, -0.73 |
| 88.8 | Bu | 52, -0.89 | 48, -0.37 |
| 89.1 | Bu | 50, -0.85 | 50, -0.38 |
| 92.9 | Ag | 74, -1.31 | 26, -0.21 |
| 93.2 | Au | 44, -0.80 | 49, -0.39 |
| 93.7 | Bu | 44, -0.80 | 49, -0.40 |
| 98.5 | Bg | 8, -0.15 | 92, -0.77 |
| 104.5 | Au | 0, 0.00 | 100, -0.89 |
| 109.8 | Bu | 14, -0.28 | 84, -0.78 |
| 110.3 | Au | 12, -0.24 | 86, -0.80 |
| 113.8 | Bu | 26, -0.56 | 73, -0.71 |
| 117.2 | Bg | 3, -0.07 | 97, -0.96 |
| 117.9 | Ag | 3, -0.07 | 97, -0.97 |
| 127.9 | Au | 0, 0.00 | 100, -1.09 |
| 132.3 | Au | 0, 0.00 | 100, -1.13 |
| 138.7 | Bu | 1, -0.07 | 99, -1.17 |
| 139.7 | Bu | 30, -0.79 | 68, -0.82 |
| 139.8 | Bg | 4, -0.11 | 86, -1.03 |
| 139.9 | Ag | 7, -0.20 | 78, -0.93 |
| 140.4 | Bg | 7, -0.19 | 78, -0.94 |
| 140.6 | Au | 33, -0.90 | 66, -0.80 |
| 148.3 | Au | 0, 0.00 | 100, -1.26 |
| 151.0 | Au | 13, -0.35 | 86, -1.10 |
| 151.2 | Bg | 0, 0.00 | 100, -1.28 |
| 151.6 | Bu | 15, -0.42 | 83, -1.07 |
| 152.1 | Ag | 54, -1.55 | 46, -0.60 |
| 163.6 | Ag | 45, -1.43 | 55, -0.77 |
| 167.1 | Ag | 25, -0.86 | 75, -1.09 |
| 167.4 | Bg | 25, -0.85 | 75, -1.07 |
| 167.8 | Bu | 76, -2.42 | 20, -0.29 |
| 168.8 | Ag | 11, -0.28 | 89, -1.26 |
| 171.8 | Au | 41, -1.31 | 53, -0.78 |
| 172.0 | Bu | 41, -1.32 | 53, -0.78 |
| 172.7 | Ag | 18, -0.57 | 82, -1.20 |
| 176.2 | Bu | 11, -0.39 | 89, -1.33 |
| 178.6 | Bu | 13, -0.42 | 67, -1.03 |
| 181.8 | Bg | 33, -1.07 | 63, -0.97 |
| 183.5 | Ag | 28, -0.91 | 68, -1.05 |
| 187.0 | Ag | 54, -1.91 | 46, -0.73 |
| 187.4 | Bg | 54, -1.91 | 46, -0.72 |
| 188.9 | Ag | 5, -0.15 | 95, -1.52 |
| 189.9 | Au | 31, -1.10 | 64, -1.04 |
| 191.3 | Bu | 30, -1.06 | 65, -1.06 |
| 202.5 | Bg | 75, -2.85 | 24, -0.42 |
| 203.6 | Au | 0, 0.00 | 100, -1.73 |
| 207.0 | Bu | 35, -1.35 | 65, -1.13 |
| 213.4 | Au | 53, -2.12 | 46, -0.83 |
| 214.1 | Bu | 53, -2.13 | 46, -0.83 |
| 214.9 | Bg | 57, -2.28 | 43, -0.79 |
| 222.9 | Ag | 0, -0.01 | 100, -1.89 |
| 271.9 | Bg | 0, 0.00 | 26, -0.59 |
| 275.6 | Au | 1, -0.03 | 30, -0.70 |
| 276.1 | Bu | 0, -0.02 | 33, -0.78 |
| 276.3 | Bu | 1, -0.03 | 32, -0.73 |
| 277.3 | Ag | 0, 0.00 | 30, -0.71 |
| 277.4 | Bg | 0, 0.00 | 30, -0.71 |

For a small change of mass, or a mode that the element dominates, and unless the mode mixes with a near one of its own symmetry, a shift is close to ω[√(1 − s(1 − m/m′)) − 1], where m and m′ are the two masses and s is the element's share of the kinetic energy. That is exact for a diatomic molecule, and for any mode to first order in the change of mass. For the mode at 203 cm⁻¹ (Bg) with ⁶⁸Zn that is 202.5 × [√(1 − 0.749 × 0.0375) − 1] = -2.86 cm⁻¹, against -2.85 from the whole matrix. The shifts are harmonic, and leave out the change of volume and the disorder of a mixture of isotopes.

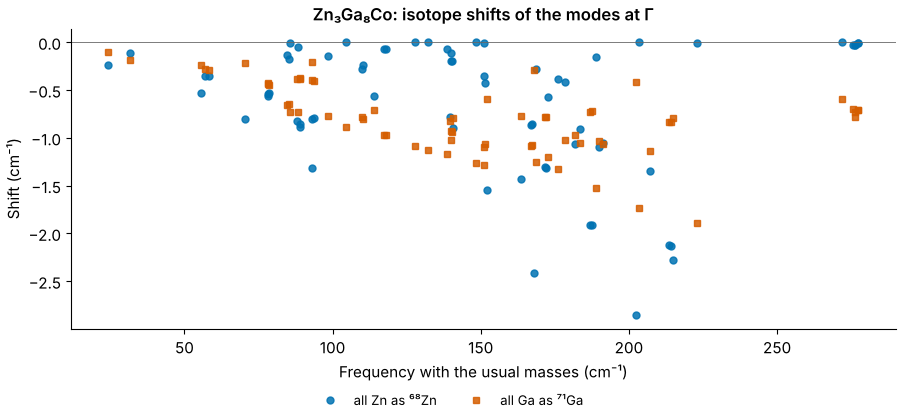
How far each real mode at Γ of polymorph S515 of Zn3Ga8Co moves when all atoms of one element are given another isotope's mass.
